# Molecular dynamics: survival, melting and thermal motion: Yb5Tl3F24, polymorph F1 (part 1 of 2)

The nominal charges in Yb5Tl3F24 are Yb +3, Tl +3 and F -1.

Classical molecular dynamics in a learned interatomic potential, by velocity Verlet with stochastic rescaling of the velocities and of the cell, which sample the constant-temperature, constant-pressure ensemble. It asks whether the structure survives heat, where it melts, and how its atoms move. The nuclei are classical, which overstates the heat capacity and the expansion of light or stiffly bound atoms near room temperature, and understates their motion. The potential has no explicit electrons or spins. The runs last tens of picoseconds in small boxes, so surviving them shows that nothing happens quickly, and says nothing of slow decomposition.

Polymorph F1 has several orderings. Only S6 was run, and it stands for orderings that have 42% of the weight at 300 K. No run is long enough for the orderings to come to equilibrium, so each keeps the one that it began with unless atoms are seen to move.

## The box

Relaxed again in the learned potential, the cell has 32 atoms, with a = 7.566, b = 7.583 and c = 8.194 Å, α = 70.1°, β = 109.8° and γ = 74.6°. Its volume is 11.732 Å³ per atom, 0.3% more than in r²SCAN+rVV10. This is the smallest cell with its shortest edges, and all directions below refer to it.

| Atom | Element | x | y | z |
| --- | --- | --- | --- | --- |
| 1 | F | 0.7753 | 0.0562 | 0.6803 |
| 2 | F | 0.9178 | 0.1136 | 0.0000 |
| 3 | F | 0.5105 | 0.1540 | 0.8164 |
| 4 | F | 0.0950 | 0.7364 | 0.3197 |
| 5 | F | 0.2819 | 0.5516 | 0.6877 |
| 6 | F | 0.6941 | 0.9704 | 0.1836 |
| 7 | F | 0.4310 | 0.6098 | 0.0000 |
| 8 | F | 0.5248 | 0.4501 | 0.4997 |
| 9 | F | 0.0119 | 0.6569 | 0.8171 |
| 10 | F | 0.5942 | 0.2394 | 0.3123 |
| 11 | F | 0.0251 | 0.9498 | 0.5003 |
| 12 | F | 0.2979 | 0.2290 | 0.0000 |
| 13 | F | 0.1404 | 0.3223 | 0.5006 |
| 14 | F | 0.6398 | 0.8230 | 0.4994 |
| 15 | F | 0.1503 | 0.0066 | 0.8135 |
| 16 | F | 0.7436 | 0.5962 | 0.3133 |
| 17 | F | 0.9321 | 0.4101 | 0.6867 |
| 18 | F | 0.3368 | 0.8201 | 0.1865 |
| 19 | F | 0.7992 | 0.7268 | 0.0000 |
| 20 | F | 0.1949 | 0.4740 | 0.1829 |
| 21 | F | 0.6551 | 0.5075 | 0.8120 |
| 22 | F | 0.2454 | 0.0968 | 0.3133 |
| 23 | F | 0.4303 | 0.9096 | 0.6867 |
| 24 | F | 0.8430 | 0.3195 | 0.1880 |
| 25 | Yb | 0.5479 | 0.3171 | 0.0000 |
| 26 | Yb | 0.5024 | 0.8643 | 0.0000 |
| 27 | Yb | 0.3861 | 0.7458 | 0.5016 |
| 28 | Yb | 0.0046 | 0.3655 | 0.0000 |
| 29 | Yb | 0.8845 | 0.2474 | 0.4984 |
| 30 | Tl | 0.0421 | 0.8215 | 0.0000 |
| 31 | Tl | 0.9309 | 0.7052 | 0.5005 |
| 32 | Tl | 0.4304 | 0.2057 | 0.4995 |

It was repeated 2×2×2 times, which gives 256 atoms and a box 12.8 Å wide at its narrowest. The time step was 2 fs, set by the lightest atom.

## Heating until it flows

Three independent runs began at 100 K and were heated at 20 K/ps at zero pressure, with the cell free to change size and shape. The first run's table has every element. Each row is a mean over 2 ps. An element's order is the projection of its 20 strongest Bragg amplitudes on those of the crystal at rest, Re Σ F(hkl) F₀(hkl)* / Σ |F₀(hkl)|². Vibration lowers it gently, and melting takes it to 0. Its move is the mean squared shift, in Å², of its atoms' mean positions since two rows before. The order counts as lost from where its mean over the atoms stays under 0.25, which sliding layers or turning groups can bring about too. The box flows from where every element's move stays over 1.5 Å².

| T (K) | Enthalpy (meV/atom) | V (Å³/atom) | F order | Yb order | Tl order | Mean order | F move | Yb move | Tl move |
| --- | --- | --- | --- | --- | --- | --- | --- | --- | --- |
| 120 | 0.0 | 11.816 | 0.98 | 1.00 | 1.00 | 0.99 | 0.00 | 0.00 | 0.00 |
| 160 | 10.3 | 11.841 | 0.98 | 0.99 | 0.99 | 0.98 | 0.00 | 0.00 | 0.00 |
| 200 | 18.9 | 11.886 | 0.98 | 0.99 | 0.99 | 0.98 | 0.00 | 0.00 | 0.00 |
| 240 | 30.4 | 11.939 | 0.97 | 0.99 | 0.99 | 0.97 | 0.00 | 0.00 | 0.00 |
| 280 | 39.7 | 11.944 | 0.96 | 0.99 | 0.99 | 0.97 | 0.00 | 0.00 | 0.00 |
| 320 | 50.5 | 11.987 | 0.95 | 0.99 | 0.99 | 0.96 | 0.00 | 0.00 | 0.00 |
| 360 | 60.0 | 12.010 | 0.95 | 0.98 | 0.99 | 0.96 | 0.00 | 0.00 | 0.00 |
| 400 | 72.5 | 12.106 | 0.95 | 0.98 | 0.99 | 0.96 | 0.00 | 0.00 | 0.00 |
| 440 | 84.2 | 12.058 | 0.94 | 0.98 | 0.98 | 0.95 | 0.00 | 0.00 | 0.00 |
| 480 | 92.8 | 12.119 | 0.93 | 0.97 | 0.98 | 0.94 | 0.00 | 0.00 | 0.00 |
| 520 | 100.6 | 12.139 | 0.92 | 0.98 | 0.98 | 0.94 | 0.00 | 0.00 | 0.00 |
| 560 | 115.7 | 12.158 | 0.92 | 0.97 | 0.98 | 0.94 | 0.00 | 0.00 | 0.00 |
| 600 | 127.8 | 12.203 | 0.91 | 0.97 | 0.98 | 0.93 | 0.00 | 0.00 | 0.00 |
| 640 | 138.7 | 12.253 | 0.91 | 0.97 | 0.98 | 0.92 | 0.00 | 0.00 | 0.00 |
| 680 | 150.9 | 12.221 | 0.90 | 0.97 | 0.98 | 0.92 | 0.00 | 0.00 | 0.00 |
| 720 | 158.2 | 12.214 | 0.91 | 0.97 | 0.98 | 0.92 | 0.00 | 0.00 | 0.00 |
| 760 | 169.3 | 12.344 | 0.89 | 0.96 | 0.97 | 0.91 | 0.00 | 0.00 | 0.00 |
| 800 | 185.5 | 12.461 | 0.88 | 0.95 | 0.97 | 0.90 | 0.00 | 0.00 | 0.00 |
| 840 | 189.3 | 12.397 | 0.87 | 0.95 | 0.96 | 0.89 | 0.00 | 0.00 | 0.00 |
| 880 | 206.7 | 12.361 | 0.87 | 0.95 | 0.96 | 0.89 | 0.00 | 0.00 | 0.00 |
| 920 | 217.1 | 12.510 | 0.86 | 0.94 | 0.96 | 0.88 | 0.00 | 0.00 | 0.00 |
| 960 | 234.4 | 12.561 | 0.83 | 0.94 | 0.95 | 0.86 | 0.01 | 0.00 | 0.00 |
| 1000 | 235.4 | 12.566 | 0.84 | 0.93 | 0.95 | 0.87 | 0.01 | 0.00 | 0.00 |
| 1040 | 246.5 | 12.562 | 0.83 | 0.93 | 0.95 | 0.86 | 0.00 | 0.00 | 0.00 |
| 1080 | 262.2 | 12.610 | 0.83 | 0.93 | 0.95 | 0.86 | 0.00 | 0.00 | 0.00 |
| 1120 | 268.7 | 12.672 | 0.82 | 0.94 | 0.95 | 0.85 | 0.01 | 0.00 | 0.00 |
| 1160 | 281.4 | 12.749 | 0.81 | 0.93 | 0.94 | 0.84 | 0.00 | 0.00 | 0.00 |
| 1200 | 300.6 | 12.870 | 0.79 | 0.91 | 0.93 | 0.82 | 0.00 | 0.00 | 0.00 |
| 1240 | 316.2 | 12.942 | 0.78 | 0.91 | 0.94 | 0.81 | 0.01 | 0.01 | 0.01 |
| 1280 | 323.5 | 12.945 | 0.78 | 0.91 | 0.93 | 0.81 | 0.01 | 0.01 | 0.01 |
| 1320 | 348.5 | 13.053 | 0.77 | 0.91 | 0.94 | 0.81 | 0.01 | 0.00 | 0.00 |
| 1360 | 346.8 | 12.942 | 0.75 | 0.89 | 0.92 | 0.79 | 0.02 | 0.01 | 0.01 |
| 1400 | 366.4 | 13.073 | 0.74 | 0.88 | 0.91 | 0.78 | 0.01 | 0.01 | 0.01 |
| 1440 | 367.1 | 13.050 | 0.74 | 0.88 | 0.91 | 0.78 | 0.02 | 0.01 | 0.01 |
| 1480 | 383.8 | 13.089 | 0.75 | 0.89 | 0.92 | 0.78 | 0.02 | 0.01 | 0.02 |
| 1520 | 391.9 | 13.131 | 0.73 | 0.88 | 0.91 | 0.77 | 0.01 | 0.01 | 0.01 |
| 1560 | 403.7 | 13.358 | 0.68 | 0.86 | 0.90 | 0.73 | 0.02 | 0.01 | 0.01 |
| 1600 | 437.1 | 13.572 | 0.65 | 0.84 | 0.88 | 0.70 | 0.03 | 0.02 | 0.02 |
| 1640 | 455.3 | 13.558 | 0.63 | 0.82 | 0.88 | 0.68 | 0.04 | 0.03 | 0.04 |
| 1680 | 493.7 | 14.127 | 0.41 | 0.64 | 0.74 | 0.48 | 0.65 | 0.24 | 0.26 |
| 1720 | 551.3 | 15.314 | 0.07 | 0.31 | 0.45 | 0.15 | 3.71 | 1.80 | 1.11 |
| 1760 | 568.8 | 16.041 | 0.00 | 0.08 | 0.15 | 0.03 | 8.47 | 3.51 | 3.16 |
| 1800 | 580.0 | 16.715 | 0.00 | 0.03 | 0.08 | 0.01 | 10.69 | 3.80 | 4.24 |
| 1840 | 596.1 | 17.263 | -0.01 | 0.00 | -0.03 | -0.01 | 10.65 | 4.00 | 6.23 |
| 1880 | 646.0 | 17.309 | 0.00 | 0.00 | -0.03 | 0.00 | 10.06 | 4.69 | 6.49 |
| 1920 | 639.3 | 17.411 | 0.00 | 0.01 | 0.00 | 0.00 | 13.75 | 7.42 | 7.84 |

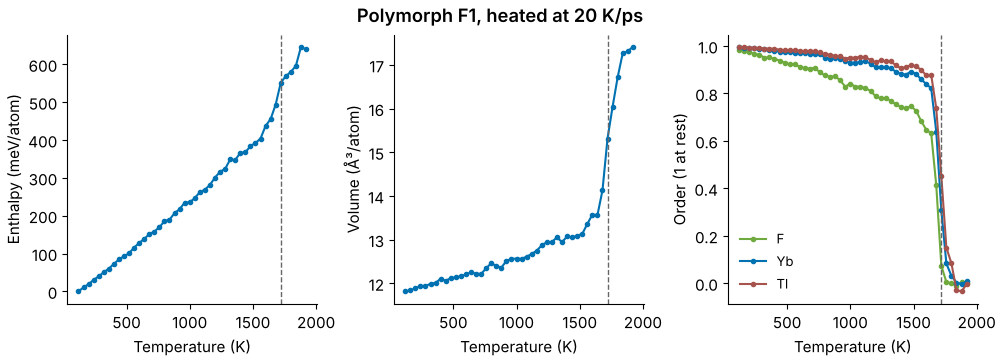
The enthalpy (from the first point), volume and each element's order as polymorph F1 is heated at 20 K/ps in the learned potential. The dashed line, at 1720 K, is where the order's mean over the atoms falls under 0.25 for good.

Heated at 20 K/ps, the crystal lost its order at about 1720 K, and all its atoms flowed from about 1760 K. A perfect crystal with no surface superheats at this rate, so it would melt below where it flowed.



## The crystal beside its own melt

A second copy of the box was melted, and cooled to 1240 K. That melt and the crystal were each followed there for 8 ps at zero pressure. The enthalpy is from the crystal at rest. Errors are from five blocks, and are doubled, since blocks so short are correlated.

|  | Enthalpy (meV/atom) | V (Å³/atom) |
| --- | --- | --- |
| Crystal | 341.1 ± 6.2 | 12.776 ± 0.043 |
| Melt | 455.6 ± 7.3 | 15.826 ± 0.042 |

So the heat of melting at that temperature is 455.6 − 341.1 = 115 ± 10 meV per atom, and the volume changes by 15.826/12.776 − 1 = 24%. A melt that is thick at that temperature may not have had time to settle, which those errors leave out.

A surface takes away the barrier to melting, so such a melt was stacked on a slab of the crystal 27.9 Å thick, cut across the c axis where that leaves the least dipole. That gave 768 atoms, 46.4 Å long, with two interfaces of 237 Å². Copies settled for 4 ps at each temperature and then ran for 40 ps at zero pressure. Melting takes up heat and freezing gives it out, so the enthalpy shows which side grows. The table has it in meV per atom, from the mean of each run's first three values.

| Time (ps) | 990 K | 1110 K | 1230 K | 1360 K | 1480 K | 1600 K |
| --- | --- | --- | --- | --- | --- | --- |
| 1 | 2.5 | -0.8 | -2.0 | -5.6 | -7.7 | 2.8 |
| 3 | 0.7 | -0.5 | -8.0 | -6.1 | -6.0 | -3.0 |
| 5 | -3.3 | 1.4 | 10.0 | 11.7 | 13.7 | 0.2 |
| 7 | -0.5 | 2.3 | 12.6 | 15.1 | 30.7 | 20.9 |
| 9 | 0.7 | 11.0 | 10.7 | 29.4 | 25.7 | 14.4 |
| 11 | -1.0 | -0.6 | 8.9 | 33.5 | 25.3 | 11.8 |
| 13 | -1.9 | -0.6 | 7.1 | 31.4 | 31.8 | 9.4 |
| 15 | -1.3 | 10.3 | 12.9 | 30.2 | 42.2 | 10.1 |
| 17 | -6.0 | 1.1 | 13.1 | 39.7 | 34.5 | 13.7 |
| 19 | -9.1 | 6.1 | 13.0 | 46.6 | 23.8 | 9.5 |
| 21 | -12.0 | -0.6 | 23.9 | 37.7 | 17.8 | 5.8 |
| 23 | -5.3 | 6.8 | 21.9 | 45.6 | 24.3 | 4.2 |
| 25 | -5.1 | 2.8 | 14.7 | 37.8 | 26.7 | 4.8 |
| 27 | -3.7 | 7.4 | 24.1 | 29.2 | 26.6 | -2.4 |
| 29 | -7.8 | 0.4 | 32.2 | 29.0 | 16.9 | 7.8 |
| 31 | -4.9 | -7.6 | 23.9 | 34.8 | 33.0 | 7.9 |
| 33 | -12.6 | 3.0 | 24.7 | 45.5 | 17.8 | 11.4 |
| 35 | -12.3 | -0.3 | 26.2 | 36.4 | 33.9 | 15.3 |
| 37 | -15.7 | 3.0 | 32.8 | 37.8 | 29.8 | -0.3 |
| 39 | -12.1 | -10.0 | 36.6 | 49.5 | 20.7 | 10.4 |

The mean of the last three values, over the heat of melting of 115 meV per atom, is the run's rise, which is about the share of the box that melted between those times. It misses what melted sooner, so it can be small in a hot run whose slab has gone. Its error is from the scatter between successive values, taken 1.6 times since they are correlated. The table also gives the share of each element's atoms in the slab that ended within 1.5 Å of where they began, and the share of the melt's atoms within 0.7 Å of the crystal's lattice, carried on beyond its faces, at the start and at the end. A run melts if its rise is over 6% and over twice its error. If instead no element kept 30% of its places, its slab counts as gone, by melting while it settled, provided that a colder run melted. Otherwise it has only left its places, as sliding would do too. It grows if half the melt ends on the lattice, or if the enthalpy fell by 6% and the share on the lattice rose by 10 points, since a cold melt also gives out heat by relaxing.

| T (K) | Rise (%) | F kept (%) | Yb kept (%) | Tl kept (%) | Melt on the lattice (%) | Verdict |
| --- | --- | --- | --- | --- | --- | --- |
| 990 | -12 ± 3 | 96 | 99 | 98 | 12 to 15 | steady |
| 1110 | -2 ± 6 | 77 | 95 | 92 | 8 to 10 | steady |
| 1230 | 28 ± 5 | 10 | 24 | 29 | 10 to 3 | melts |
| 1360 | 36 ± 6 | 2 | 5 | 4 | 6 to 4 | melts |
| 1480 | 25 ± 8 | 1 | 5 | 0 | 6 to 9 | melts |
| 1600 | 7 ± 6 | 1 | 0 | 2 | 6 to 5 | slab gone |

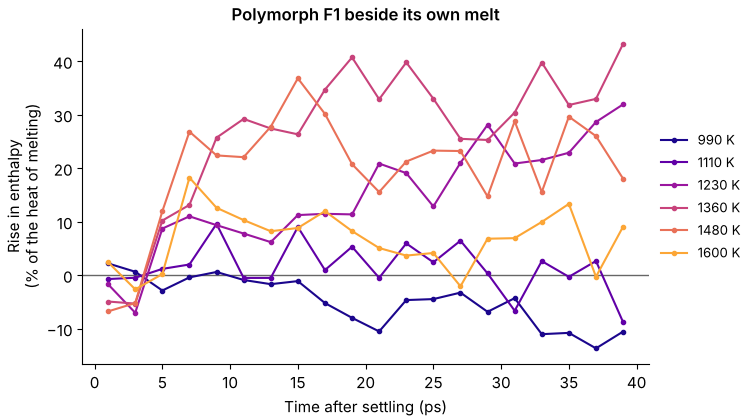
The enthalpy of a box of polymorph F1 and its melt against time, at 6 temperatures, from each run's start and as a share of the heat of melting. A rising line is melting, and a falling one is growth or a relaxing melt. A level line is a slab that neither melts nor grows, or one that has already gone. At 1600 K the slab had gone, but any rise from the run's start to its end is too small or too uncertain to show by itself that it melted.

Beside its own melt it melted from 1230 K, and at 1110 K did not clearly melt in 40 ps. It was never seen to grow, so the melting point may be well below 1230 K, and below runs in which the slab stood. A complex crystal grows far more slowly than it melts, and a slab this thin can melt a little below the bulk. This is melting to a liquid of the same composition, and a real sample may first split into other compounds, which takes longer than any of these runs.

## Runs at fixed temperatures

Independent runs began from the crystal at rest. Each settled for 10 ps and was measured for 20 ps at zero pressure, and then ran for 20 ps in its mean cell with a weak thermostat, so that the vibrations are undisturbed. The temperatures were chosen from the runs above. The enthalpy is measured from the crystal at rest, and errors are from five blocks.

| T set (K) | T found (K) | Enthalpy (meV/atom) | V (Å³/atom) | a (Å) | b (Å) | c (Å) | α (°) | β (°) | γ (°) |
| --- | --- | --- | --- | --- | --- | --- | --- | --- | --- |
| 300 | 298 | 77.9 ± 0.6 | 11.934 ± 0.005 | 7.596 ± 0.004 | 7.611 ± 0.005 | 8.254 ± 0.006 | 69.95 ± 0.08 | 110.04 ± 0.05 | 75.25 ± 0.09 |
| 500 | 493 | 130.5 ± 1.5 | 12.107 ± 0.020 | 7.628 ± 0.003 | 7.640 ± 0.003 | 8.312 ± 0.010 | 69.71 ± 0.10 | 110.39 ± 0.13 | 75.89 ± 0.26 |
| 700 | 712 | 190.1 ± 1.1 | 12.263 ± 0.017 | 7.657 ± 0.006 | 7.664 ± 0.003 | 8.350 ± 0.008 | 69.49 ± 0.16 | 110.46 ± 0.09 | 76.35 ± 0.32 |
| 925 | 920 | 250.4 ± 3.2 | 12.502 ± 0.013 | 7.681 ± 0.005 | 7.705 ± 0.007 | 8.438 ± 0.022 | 69.05 ± 0.14 | 110.51 ± 0.15 | 76.97 ± 0.09 |
| 1125 | 1107 | 304.4 ± 3.4 | 12.670 ± 0.032 | 7.724 ± 0.010 | 7.721 ± 0.005 | 8.488 ± 0.019 | 69.21 ± 0.09 | 110.87 ± 0.07 | 77.18 ± 0.19 |

A run that is still changing shows a drift. These are successive tenths of each measured stretch, as the enthalpy in meV per atom and V in Å³ per atom.

| Tenth | 300 K | 500 K | 700 K | 925 K | 1125 K |
| --- | --- | --- | --- | --- | --- |
| 1 | 73.4, 11.950 | 136.6, 12.134 | 186.7, 12.270 | 253.1, 12.478 | 319.7, 12.840 |
| 2 | 78.9, 11.906 | 133.8, 12.198 | 190.1, 12.232 | 255.7, 12.454 | 309.3, 12.643 |
| 3 | 79.8, 11.933 | 130.5, 12.207 | 193.5, 12.205 | 263.4, 12.599 | 304.2, 12.664 |
| 4 | 77.7, 11.910 | 121.4, 12.060 | 194.1, 12.246 | 258.4, 12.473 | 311.9, 12.756 |
| 5 | 75.9, 11.939 | 129.7, 12.053 | 196.8, 12.343 | 247.4, 12.462 | 300.3, 12.657 |
| 6 | 78.4, 11.945 | 129.9, 12.090 | 186.0, 12.284 | 242.0, 12.496 | 309.7, 12.727 |
| 7 | 78.6, 11.913 | 131.1, 12.041 | 191.7, 12.314 | 244.4, 12.504 | 310.0, 12.780 |
| 8 | 77.8, 11.944 | 128.9, 12.079 | 184.6, 12.261 | 243.5, 12.548 | 288.4, 12.520 |
| 9 | 80.2, 11.949 | 130.3, 12.084 | 190.5, 12.266 | 253.9, 12.530 | 288.1, 12.506 |
| 10 | 78.6, 11.947 | 132.7, 12.126 | 187.1, 12.205 | 242.5, 12.471 | 302.4, 12.605 |

Straight lines were put through the runs at 300, 500, 700, 925 and 1125 K. They take the two coldest runs, and further ones for as long as the framework stands, no element diffuses and the relaxed frame stays within 3 meV per atom of the coldest's (below). A line's slope is Σ (T − T̄) y / Σ (T − T̄)², where T is the temperature found and Σ (T − T̄)² = 418466 K². With y = ln V, the volume's expansion is 31.044/418466 = 74 ± 3 × 10⁻⁶/K. The same for a, b and c gives 20 ± 1, 18 ± 1 and 35 ± 3 × 10⁻⁶/K. With y the enthalpy in meV, the heat capacity is 117207/418466 = 0.2801 meV/K per atom, or 3.25 ± 0.04 k. The errors are from the blocks' errors, or from the points' scatter about the line where that is larger. These are means over that range with classical nuclei, and a classical harmonic crystal has exactly 3 k.

## Whether it survives

The last frame of each run was relaxed at 0 K, cell and all. A crystal that only vibrated returns to its starting energy, one that gathered defects ends above it, and an end below it is a lower structure or distortion that this box can hold. The framework counts as standing if the order's mean over the atoms is over 0.2 and some element's is over 0.3.

| T (K) | F order | Yb order | Tl order | Mean order | Relaxed energy (meV/atom) | Relaxed V (Å³/atom) | Atoms off their sites |
| --- | --- | --- | --- | --- | --- | --- | --- |
| 300 | 0.96 | 0.98 | 0.99 | 0.97 | 0.0 | 11.735 | 0 |
| 500 | 0.93 | 0.98 | 0.98 | 0.94 | 0.0 | 11.735 | 0 |
| 700 | 0.90 | 0.96 | 0.97 | 0.91 | 0.0 | 11.735 | 0 |
| 925 | 0.85 | 0.95 | 0.96 | 0.88 | 0.6 | 11.771 | 0 |
| 1125 | 0.82 | 0.93 | 0.94 | 0.85 | 1.0 | 11.770 | 0 |

The framework stood for 50 ps at 300, 500, 700, 925 and 1125 K. Relaxed at 0 K, the last frame from 300, 500 and 700 K returned to the starting structure. That from 1125 K ended 1.0 meV per atom above the starting structure, with every atom near a starting site, and 925 K gave a higher state too. No element's own diffusion was resolved while the framework stood.

## Thermal motion

The atoms' paths were followed over the last 40 ps of each run.

The mean squared displacement of F, in Å²:

| Time (ps) | 300 K | 500 K | 700 K | 925 K | 1125 K |
| --- | --- | --- | --- | --- | --- |
| 0.05 | 0.048 | 0.083 | 0.119 | 0.154 | 0.191 |
| 0.10 | 0.056 | 0.101 | 0.149 | 0.203 | 0.262 |
| 0.15 | 0.051 | 0.092 | 0.138 | 0.191 | 0.252 |
| 0.25 | 0.054 | 0.094 | 0.141 | 0.194 | 0.254 |
| 0.45 | 0.053 | 0.093 | 0.139 | 0.194 | 0.260 |
| 0.75 | 0.048 | 0.086 | 0.127 | 0.176 | 0.233 |
| 1.35 | 0.055 | 0.093 | 0.137 | 0.185 | 0.243 |
| 2.30 | 0.051 | 0.092 | 0.136 | 0.186 | 0.243 |
| 4.00 | 0.053 | 0.090 | 0.132 | 0.181 | 0.238 |
| 6.00 | 0.048 | 0.090 | 0.136 | 0.179 | 0.243 |
| 8.00 | 0.049 | 0.088 | 0.133 | 0.179 | 0.240 |
| 10.00 | 0.049 | 0.086 | 0.135 | 0.181 | 0.241 |
| 12.00 | 0.051 | 0.088 | 0.133 | 0.187 | 0.246 |
| 14.00 | 0.051 | 0.087 | 0.131 | 0.186 | 0.234 |
| 16.00 | 0.048 | 0.087 | 0.130 | 0.184 | 0.238 |

The mean squared displacement of Yb, in Å²:

| Time (ps) | 300 K | 500 K | 700 K | 925 K | 1125 K |
| --- | --- | --- | --- | --- | --- |
| 0.05 | 0.009 | 0.015 | 0.022 | 0.028 | 0.035 |
| 0.10 | 0.025 | 0.042 | 0.062 | 0.079 | 0.098 |
| 0.15 | 0.036 | 0.061 | 0.091 | 0.118 | 0.148 |
| 0.25 | 0.039 | 0.065 | 0.102 | 0.138 | 0.180 |
| 0.45 | 0.034 | 0.055 | 0.085 | 0.116 | 0.165 |
| 0.75 | 0.027 | 0.046 | 0.073 | 0.099 | 0.130 |
| 1.35 | 0.037 | 0.057 | 0.088 | 0.113 | 0.147 |
| 2.30 | 0.032 | 0.057 | 0.088 | 0.110 | 0.145 |
| 4.00 | 0.034 | 0.052 | 0.079 | 0.105 | 0.135 |
| 6.00 | 0.027 | 0.053 | 0.082 | 0.102 | 0.143 |
| 8.00 | 0.030 | 0.050 | 0.078 | 0.104 | 0.137 |
| 10.00 | 0.029 | 0.049 | 0.080 | 0.102 | 0.140 |
| 12.00 | 0.030 | 0.049 | 0.076 | 0.106 | 0.138 |
| 14.00 | 0.034 | 0.045 | 0.076 | 0.107 | 0.135 |
| 16.00 | 0.027 | 0.048 | 0.073 | 0.107 | 0.133 |

The mean squared displacement of Tl, in Å²:

| Time (ps) | 300 K | 500 K | 700 K | 925 K | 1125 K |
| --- | --- | --- | --- | --- | --- |
| 0.05 | 0.008 | 0.013 | 0.019 | 0.025 | 0.030 |
| 0.10 | 0.024 | 0.039 | 0.057 | 0.074 | 0.091 |
| 0.15 | 0.036 | 0.060 | 0.089 | 0.120 | 0.149 |
| 0.25 | 0.041 | 0.070 | 0.108 | 0.155 | 0.201 |
| 0.45 | 0.033 | 0.054 | 0.080 | 0.118 | 0.171 |
| 0.75 | 0.027 | 0.047 | 0.071 | 0.104 | 0.136 |
| 1.35 | 0.038 | 0.060 | 0.086 | 0.116 | 0.153 |
| 2.30 | 0.033 | 0.059 | 0.086 | 0.116 | 0.153 |
| 4.00 | 0.034 | 0.053 | 0.078 | 0.108 | 0.144 |
| 6.00 | 0.029 | 0.054 | 0.080 | 0.110 | 0.144 |
| 8.00 | 0.028 | 0.050 | 0.078 | 0.113 | 0.148 |
| 10.00 | 0.030 | 0.048 | 0.081 | 0.111 | 0.151 |
| 12.00 | 0.033 | 0.050 | 0.076 | 0.118 | 0.145 |
| 14.00 | 0.032 | 0.047 | 0.076 | 0.114 | 0.140 |
| 16.00 | 0.029 | 0.049 | 0.076 | 0.112 | 0.144 |

U is the variance of an atom's position along one direction, for the atoms that kept to one site, with their mean position over each picosecond within 1 Å of it, and B = 8π²U is the thermal factor that diffraction would measure. Their errors are from the scatter among copies of one site, and from how far the run was off its temperature, and are doubled, since the copies don't move independently. The counts and the furthest move compare an atom's mean position in the last picosecond with that in the first, so they leave out vibration and fast turning. D is a sixth of the slope of the mean squared displacement, between a tenth and four tenths of the run. It is resolved if it's over three times its error, from resampling the atoms, and ten atoms went beyond 2 Å, or if it's over twice its error and five went beyond 6 Å. The element then diffuses if two went beyond 6 Å, and otherwise D is an upper limit. Short of that, it changes place if any atom went beyond 2 Å, and strays if over a quarter of its atoms didn't keep to one site. Otherwise it vibrates, off its site if half its atoms ended over 0.5 Å from any.

| T (K) | Element | Atoms | Kept one site | Median from a site (Å) | U (Å²) | B (Å²) | Over 2 Å | Over 6 Å | Furthest (Å) | D (cm²/s) | Verdict |
| --- | --- | --- | --- | --- | --- | --- | --- | --- | --- | --- | --- |
| 300 | F | 192 | 192 | 0.02 | 0.0083 ± 0.0001 | 0.65 ± 0.01 | 0 | 0 | 0.0 | not resolved | vibrates |
| 300 | Yb | 40 | 40 | 0.02 | 0.0050 ± 0.0001 | 0.39 ± 0.01 | 0 | 0 | 0.0 | not resolved | vibrates |
| 300 | Tl | 24 | 24 | 0.01 | 0.0050 ± 0.0001 | 0.39 ± 0.01 | 0 | 0 | 0.0 | not resolved | vibrates |
| 500 | F | 192 | 192 | 0.04 | 0.0146 ± 0.0004 | 1.16 ± 0.03 | 0 | 0 | 0.1 | not resolved | vibrates |
| 500 | Yb | 40 | 40 | 0.03 | 0.0083 ± 0.0003 | 0.66 ± 0.02 | 0 | 0 | 0.1 | not resolved | vibrates |
| 500 | Tl | 24 | 24 | 0.02 | 0.0084 ± 0.0003 | 0.66 ± 0.02 | 0 | 0 | 0.1 | not resolved | vibrates |
| 700 | F | 192 | 192 | 0.05 | 0.0219 ± 0.0007 | 1.73 ± 0.06 | 0 | 0 | 0.1 | not resolved | vibrates |
| 700 | Yb | 40 | 40 | 0.04 | 0.0128 ± 0.0005 | 1.01 ± 0.04 | 0 | 0 | 0.1 | not resolved | vibrates |
| 700 | Tl | 24 | 24 | 0.04 | 0.0127 ± 0.0006 | 1.00 ± 0.05 | 0 | 0 | 0.1 | not resolved | vibrates |
| 925 | F | 192 | 192 | 0.09 | 0.0307 ± 0.0005 | 2.42 ± 0.04 | 0 | 0 | 0.4 | not resolved | vibrates |
| 925 | Yb | 40 | 40 | 0.06 | 0.0177 ± 0.0003 | 1.39 ± 0.03 | 0 | 0 | 0.2 | not resolved | vibrates |
| 925 | Tl | 24 | 24 | 0.06 | 0.0185 ± 0.0006 | 1.46 ± 0.05 | 0 | 0 | 0.2 | not resolved | vibrates |
| 1125 | F | 192 | 192 | 0.10 | 0.0407 ± 0.0013 | 3.21 ± 0.11 | 0 | 0 | 0.3 | not resolved | vibrates |
| 1125 | Yb | 40 | 40 | 0.07 | 0.0238 ± 0.0009 | 1.88 ± 0.07 | 0 | 0 | 0.2 | not resolved | vibrates |
| 1125 | Tl | 24 | 24 | 0.06 | 0.0249 ± 0.0010 | 1.97 ± 0.08 | 0 | 0 | 0.2 | not resolved | vibrates |

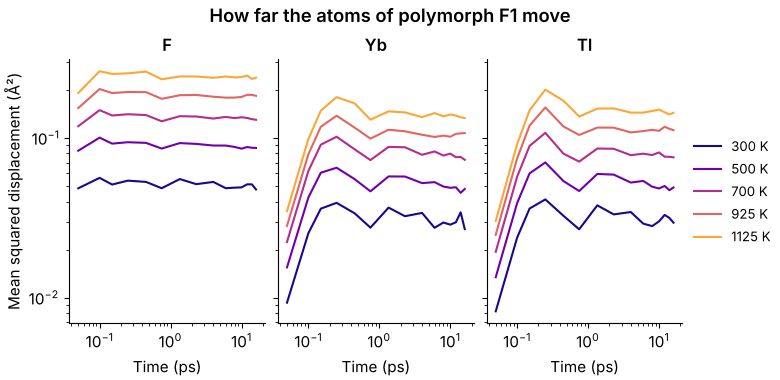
Each element's mean squared displacement against time in polymorph F1, with no defects put in. A level line is bounded motion, such as vibration or a group's turning, and one that keeps rising is hopping, diffusion or the sliding of layers or chains.

## Radial distributions

g(r) is the density of one element's atoms at a distance r from another's, over their mean density. It was gathered in the mean cell in steps of 0.05 Å, and is printed in steps of 0.1 Å from the first that isn't empty.

At 300 K:

| r (Å) | F–F | F–Yb | F–Tl | Yb–Yb | Yb–Tl | Tl–Tl |
| --- | --- | --- | --- | --- | --- | --- |
| 1.95 | 0 | 0 | 0.01 | 0 | 0 | 0 |
| 2.05 | 0 | 0.66 | 1.34 | 0 | 0 | 0 |
| 2.15 | 0 | 5.28 | 5.97 | 0 | 0 | 0 |
| 2.25 | 0 | 8.23 | 7.06 | 0 | 0 | 0 |
| 2.35 | 0.12 | 4.52 | 4.04 | 0 | 0 | 0 |
| 2.45 | 0.98 | 1.12 | 1.34 | 0 | 0 | 0 |
| 2.55 | 2.73 | 0.26 | 0.27 | 0 | 0 | 0 |
| 2.65 | 3.79 | 0.24 | 0.07 | 0 | 0 | 0 |
| 2.75 | 3.56 | 0.34 | 0.13 | 0 | 0 | 0 |
| 2.85 | 2.70 | 0.34 | 0.30 | 0 | 0 | 0 |
| 2.95 | 1.66 | 0.30 | 0.39 | 0 | 0 | 0 |
| 3.05 | 1.04 | 0.15 | 0.30 | 0 | 0 | 0 |
| 3.15 | 0.82 | 0.05 | 0.18 | 0 | 0 | 0 |
| 3.25 | 0.64 | 0.01 | 0.09 | 0 | 0 | 0 |
| 3.35 | 0.34 | 0.03 | 0.11 | 0.03 | 0.04 | 0 |
| 3.45 | 0.18 | 0.15 | 0.26 | 0.55 | 1.15 | 0 |
| 3.55 | 0.17 | 0.47 | 0.56 | 1.87 | 4.58 | 0 |
| 3.65 | 0.21 | 0.90 | 0.77 | 1.59 | 4.04 | 0 |
| 3.75 | 0.24 | 1.06 | 0.86 | 1.63 | 3.91 | 0 |
| 3.85 | 0.32 | 0.98 | 0.92 | 1.37 | 3.62 | 0 |
| 3.95 | 0.51 | 1.05 | 1.14 | 0.82 | 2.55 | 0 |
| 4.05 | 1.00 | 1.26 | 1.39 | 1.47 | 3.63 | 0.01 |
| 4.15 | 1.86 | 1.52 | 1.45 | 1.00 | 1.83 | 0.53 |
| 4.25 | 2.08 | 1.69 | 1.46 | 2.05 | 1.19 | 3.51 |
| 4.35 | 1.45 | 1.65 | 1.50 | 4.60 | 1.92 | 6.45 |
| 4.45 | 0.86 | 1.46 | 1.54 | 3.31 | 1.21 | 3.78 |
| 4.55 | 0.76 | 1.36 | 1.69 | 1.75 | 0.66 | 2.28 |
| 4.65 | 0.94 | 1.53 | 1.89 | 1.45 | 0.54 | 2.07 |
| 4.75 | 1.05 | 1.65 | 1.54 | 0.99 | 0.40 | 1.41 |
| 4.85 | 1.04 | 1.09 | 0.91 | 0.30 | 0.17 | 0.45 |
| 4.95 | 1.00 | 0.66 | 0.55 | 0.08 | 0.05 | 0.06 |
| 5.05 | 0.92 | 0.61 | 0.48 | 0.01 | 0 | 0 |
| 5.15 | 0.99 | 0.47 | 0.50 | 0 | 0 | 0 |
| 5.25 | 1.31 | 0.32 | 0.43 | 0 | 0 | 0 |
| 5.35 | 1.48 | 0.26 | 0.30 | 0.04 | 0.10 | 0 |
| 5.45 | 1.27 | 0.40 | 0.26 | 0.30 | 0.73 | 0 |
| 5.55 | 0.87 | 0.59 | 0.49 | 0.81 | 2.13 | 0 |
| 5.65 | 0.51 | 0.81 | 0.92 | 1.05 | 2.45 | 0.01 |
| 5.75 | 0.41 | 1.21 | 1.35 | 0.64 | 1.63 | 0.03 |
| 5.85 | 0.54 | 1.81 | 1.99 | 0.41 | 0.61 | 0.30 |
| 5.95 | 0.81 | 2.02 | 1.97 | 1.08 | 0.45 | 1.21 |
